# The orderings of AlCrGaAgBr8O on framework F1

The nominal charges in AlCrGaAgBr8O are Al +3, Cr +3, Ga +3, Ag +1, Br -1 and O -2. This lists ways in which its elements can be arranged on one framework, each relaxed, atoms and cell together. These energies come from a learned interatomic potential, not from DFT, and are for static structures at zero pressure.

Framework F1 was taken from state S1. In its cell of 52 atoms, Al, Cr and Ga share sites, which gives 34650 arrangements. With the shared sites taken as alike it has space group P-1, and 4 symmetry operations map the cell on itself. 1157 distinct ones were relaxed. A lattice cluster expansion proposed most of them, by importance sampling, but every energy is the potential's own. In 100 the atoms left the framework as they relaxed.

The mean cell, in Å and degrees: a 9.140, b 13.247, c 13.608, α 70.0, β 91.6, γ 96.1
Its other atoms, in fractional coordinates:
Ag 0.279 0.481 0.775
Ag 0.723 0.519 0.222
Ag 0.779 0.982 0.776
Ag 0.223 0.016 0.227
Br 0.726 0.500 0.661
Br 0.003 0.098 0.091
Br 0.159 0.416 0.080
Br 0.142 0.218 0.406
Br 0.999 0.902 0.910
Br 0.277 0.501 0.339
Br 0.853 0.782 0.594
Br 0.842 0.583 0.922
Br 0.962 0.649 0.148
Br 0.020 0.649 0.432
Br 0.362 0.573 0.579
Br 0.042 0.350 0.852
Br 0.772 0.327 0.188
Br 0.642 0.426 0.418
Br 0.982 0.354 0.568
Br 0.227 0.673 0.810
Br 0.223 0.999 0.661
Br 0.501 0.599 0.090
Br 0.658 0.916 0.080
Br 0.645 0.718 0.406
Br 0.499 0.401 0.910
Br 0.773 0.000 0.338
Br 0.358 0.282 0.593
Br 0.343 0.083 0.920
Br 0.458 0.151 0.148
Br 0.518 0.146 0.432
Br 0.859 0.075 0.581
Br 0.542 0.850 0.852
Br 0.272 0.827 0.187
Br 0.136 0.926 0.421
Br 0.477 0.851 0.568
Br 0.728 0.173 0.812
O 0.077 0.156 0.734
O 0.922 0.845 0.266
O 0.577 0.655 0.735
O 0.423 0.344 0.267
The shared sites:
1 0.903 0.829 0.408
2 0.330 0.460 0.185
3 0.094 0.171 0.592
4 0.671 0.540 0.816
5 0.957 0.251 0.747
6 0.042 0.750 0.251
7 0.406 0.330 0.408
8 0.830 0.961 0.184
9 0.596 0.671 0.591
10 0.170 0.040 0.815
11 0.458 0.750 0.749
12 0.542 0.249 0.252

Each line gives the elements on the shared sites in that order, the space group before relaxing if it isn't P1, the number of arrangements that symmetry makes the same as this one, the relaxed volume in Å³/atom, and the energy in meV per atom above the lowest state of AlCrGaAgBr8O that the search found. These are the 100 lowest of the 1157, in no order.

Cr Ga Cr Ga Ga Ga Cr Al Cr Al Al Al, P-1, ×2, 29.22, +0.7
Al Ga Cr Ga Ga Al Cr Ga Cr Al Al Cr, ×4, 29.19, +25.9
Al Ga Cr Cr Ga Al Cr Al Cr Ga Ga Al, ×4, 29.39, +28.4
Cr Cr Al Ga Al Ga Cr Al Cr Ga Ga Al, ×4, 29.37, +28.5
Cr Ga Al Ga Al Cr Cr Ga Cr Al Al Ga, ×4, 29.23, +26.6
Cr Al Cr Ga Ga Al Al Ga Cr Ga Al Cr, ×4, 29.19, +28.4
Cr Ga Cr Ga Al Al Cr Ga Al Ga Cr Al, ×4, 29.26, +26.9
Cr Ga Al Al Al Ga Cr Ga Cr Al Cr Ga, ×4, 29.11, +25.4
Cr Al Cr Al Ga Ga Cr Ga Cr Ga Al Al, P-1, ×2, 29.24, +0.6
Cr Cr Cr Al Ga Al Cr Ga Al Ga Al Ga, ×4, 29.38, +28.4
Cr Ga Al Al Ga Ga Cr Cr Cr Al Al Ga, ×4, 29.38, +28.1
Cr Ga Al Al Al Cr Cr Ga Cr Al Ga Ga, ×4, 29.22, +26.9
Cr Ga Cr Ga Ga Al Al Al Cr Al Ga Cr, ×4, 29.28, +27.5
Cr Al Ga Ga Al Al Cr Al Cr Ga Ga Cr, ×4, 29.17, +27.1
Cr Cr Al Al Ga Ga Cr Ga Cr Ga Al Al, ×4, 29.40, +28.0
Cr Al Cr Ga Ga Al Cr Al Cr Ga Al Ga, ×4, 29.23, +0.6
Cr Ga Cr Al Cr Ga Al Ga Cr Al Ga Al, ×4, 29.14, +24.9
Ga Al Cr Al Al Ga Cr Ga Cr Ga Cr Al, ×4, 29.16, +26.4
Cr Ga Cr Al Cr Al Ga Ga Cr Al Al Ga, ×4, 29.16, +26.4
Cr Ga Ga Al Ga Al Cr Al Cr Ga Al Cr, ×4, 29.25, +28.2
Cr Ga Cr Al Ga Ga Cr Al Cr Ga Al Al, ×4, 29.22, +0.6
Al Ga Cr Ga Al Al Cr Ga Cr Ga Cr Al, ×4, 29.23, +25.6
Cr Ga Al Ga Ga Cr Cr Al Cr Al Al Ga, ×4, 29.20, +27.3
Cr Ga Al Al Ga Ga Cr Al Cr Al Cr Ga, ×4, 29.12, +25.4
Cr Ga Cr Ga Ga Al Al Ga Cr Al Cr Al, ×4, 29.23, +26.1
Al Ga Cr Ga Al Al Cr Ga Cr Ga Al Cr, ×4, 29.21, +25.6
Cr Al Al Ga Ga Al Cr Ga Cr Ga Cr Al, ×4, 29.21, +25.4
Al Ga Cr Al Ga Ga Cr Al Cr Al Cr Ga, ×4, 29.12, +25.3
Cr Ga Cr Al Al Cr Cr Ga Al Al Ga Ga, ×4, 29.21, +26.3
Cr Al Cr Ga Al Cr Al Ga Cr Al Ga Ga, ×4, 29.21, +26.3
Cr Al Cr Al Ga Al Cr Ga Cr Al Ga Ga, ×4, 29.21, +1.0
Al Ga Cr Cr Ga Al Cr Ga Cr Ga Al Al, ×4, 29.39, +28.3
Cr Al Cr Ga Ga Cr Al Al Cr Ga Al Ga, ×4, 29.18, +27.1
Cr Ga Cr Al Al Ga Al Al Cr Ga Cr Ga, ×4, 29.11, +24.4
Cr Ga Cr Cr Ga Al Al Al Cr Ga Ga Al, ×4, 29.40, +27.8
Cr Ga Cr Al Ga Al Cr Al Cr Ga Al Ga, P-1, ×2, 29.22, +0.7
Cr Al Cr Ga Ga Ga Cr Al Cr Ga Al Al, ×4, 29.23, +0.6
Cr Al Cr Ga Ga Al Cr Ga Cr Al Al Ga, P-1, ×2, 29.23, +0.6
Cr Al Cr Ga Al Ga Al Ga Cr Al Cr Ga, ×4, 29.22, +26.3
Al Cr Cr Al Al Al Cr Ga Cr Ga Ga Ga, ×4, 29.38, +27.8
Cr Al Cr Al Ga Ga Al Al Cr Cr Ga Ga, ×4, 29.37, +28.4
Cr Ga Cr Ga Al Cr Al Al Cr Al Ga Ga, ×4, 29.11, +24.4
Cr Al Cr Al Ga Cr Cr Ga Al Ga Al Ga, ×4, 29.22, +27.0
Cr Cr Al Al Ga Al Cr Ga Cr Al Ga Ga, ×4, 29.38, +28.0
Cr Ga Al Al Ga Al Cr Ga Cr Al Ga Cr, ×4, 29.21, +26.3
Cr Al Cr Ga Ga Ga Cr Al Cr Al Ga Al, ×4, 29.20, +1.0
Cr Ga Cr Ga Ga Al Cr Al Al Al Ga Cr, ×4, 29.25, +25.8
Cr Ga Cr Ga Ga Al Al Al Cr Cr Ga Al, ×4, 29.39, +27.7
Cr Al Cr Al Ga Al Cr Ga Cr Ga Al Ga, ×4, 29.22, +0.7
Al Ga Cr Al Al Ga Cr Ga Cr Al Cr Ga, ×4, 29.11, +24.1
Cr Cr Cr Al Al Al Cr Ga Al Ga Ga Ga, ×4, 29.39, +27.9
Cr Ga Cr Al Ga Al Al Al Cr Ga Cr Ga, ×4, 29.19, +26.7
Cr Ga Al Al Ga Al Cr Cr Cr Ga Al Ga, ×4, 29.38, +28.1
Cr Ga Cr Al Ga Al Cr Al Cr Ga Ga Al, ×4, 29.22, +0.6
Al Al Cr Cr Al Al Cr Ga Cr Ga Ga Ga, ×4, 29.38, +27.7
Cr Ga Cr Ga Al Cr Ga Ga Cr Al Al Al, ×4, 29.25, +28.5
Cr Al Ga Al Ga Ga Cr Ga Cr Al Al Cr, ×4, 29.20, +27.6
Al Ga Cr Cr Ga Ga Cr Al Cr Al Ga Al, ×4, 29.38, +28.1
Cr Al Cr Ga Al Al Cr Ga Al Cr Ga Ga, ×4, 29.41, +28.1
Cr Ga Cr Ga Ga Al Cr Al Cr Ga Al Al, ×4, 29.24, +0.3
Cr Al Cr Ga Ga Cr Cr Al Ga Al Al Ga, ×4, 29.16, +27.6
Cr Ga Cr Al Ga Cr Cr Al Al Ga Ga Al, ×4, 29.13, +24.7
Cr Ga Al Al Al Al Cr Ga Cr Ga Cr Ga, ×4, 29.13, +24.5
Cr Al Cr Al Ga Ga Cr Al Cr Ga Al Ga, ×4, 29.22, +1.0
Cr Ga Cr Ga Ga Ga Cr Al Al Al Cr Al, ×4, 29.27, +27.6
Cr Ga Al Al Cr Ga Cr Al Cr Ga Al Ga, ×4, 29.26, +27.5
Cr Al Cr Al Cr Ga Al Ga Cr Ga Al Ga, ×4, 29.22, +26.2
Cr Al Cr Al Ga Ga Cr Al Cr Al Ga Ga, P-1, ×1, 29.19, +1.3
Cr Al Cr Ga Al Cr Al Ga Cr Ga Ga Al, ×4, 29.20, +26.6
Cr Ga Cr Ga Al Al Cr Ga Cr Ga Al Al, P-1, ×1, 29.22, 0.0
Cr Ga Cr Ga Al Ga Cr Al Cr Al Al Ga, ×4, 29.23, +0.6
Cr Ga Cr Al Ga Al Al Al Cr Cr Ga Ga, ×4, 29.38, +27.5
Cr Al Cr Ga Ga Al Cr Ga Cr Ga Al Al, ×4, 29.24, +0.3
Cr Ga Al Ga Al Al Cr Ga Cr Al Cr Ga, ×4, 29.22, +26.6
Al Ga Cr Ga Al Al Cr Al Cr Ga Cr Ga, ×4, 29.22, +26.6
Cr Ga Cr Al Ga Al Cr Ga Cr Ga Al Al, ×4, 29.24, +0.3
Cr Ga Cr Ga Al Ga Cr Cr Al Ga Al Al, ×4, 29.40, +27.5
Cr Ga Cr Ga Al Ga Al Al Cr Al Ga Cr, ×4, 29.28, +27.5
Cr Ga Cr Al Ga Ga Al Al Cr Cr Ga Al, ×4, 29.38, +28.1
Cr Al Cr Al Ga Ga Al Ga Cr Ga Cr Al, ×4, 29.12, +25.6
Cr Al Cr Ga Ga Cr Ga Al Cr Al Ga Al, ×4, 29.16, +28.3
Cr Ga Cr Al Al Ga Al Al Cr Ga Ga Cr, ×4, 29.29, +27.5
Cr Al Cr Al Ga Ga Cr Ga Cr Al Al Ga, ×4, 29.21, +0.9
Cr Ga Cr Ga Cr Al Al Al Cr Ga Ga Al, ×4, 29.29, +25.9
Cr Al Al Ga Cr Al Cr Ga Cr Ga Ga Al, ×4, 29.25, +27.2
Cr Ga Cr Al Ga Cr Al Al Cr Ga Ga Al, ×4, 29.12, +24.9
Cr Ga Al Ga Al Cr Cr Ga Cr Ga Al Al, ×4, 29.23, +25.7
Cr Ga Cr Al Al Ga Cr Ga Al Al Ga Cr, ×4, 29.23, +26.3
Al Cr Cr Ga Ga Al Cr Ga Cr Ga Al Al, ×4, 29.41, +28.3
Cr Ga Cr Ga Ga Al Cr Ga Cr Al Al Al, ×4, 29.23, +0.4
Cr Ga Cr Al Ga Ga Cr Ga Al Cr Al Al, ×4, 29.40, +28.5
Al Ga Cr Al Ga Ga Cr Al Cr Al Ga Cr, ×4, 29.20, +26.7
Cr Ga Cr Ga Al Cr Al Ga Cr Al Ga Al, ×4, 29.21, +25.9
Ga Al Cr Al Ga Al Cr Ga Cr Ga Cr Al, ×4, 29.17, +27.2
Cr Al Cr Ga Al Ga Cr Al Cr Ga Al Ga, ×2, 29.22, +0.7
Cr Ga Cr Ga Al Ga Cr Ga Al Al Al Cr, ×4, 29.22, +26.0
Cr Al Al Cr Ga Ga Cr Ga Cr Ga Al Al, ×4, 29.37, +28.0
Cr Ga Cr Cr Al Ga Al Ga Cr Al Ga Al, ×4, 29.40, +27.8
Cr Ga Cr Ga Al Ga Al Al Cr Ga Al Cr, ×4, 29.28, +27.2
Cr Al Cr Ga Ga Al Cr Al Cr Ga Ga Al, ×2, 29.23, +0.6

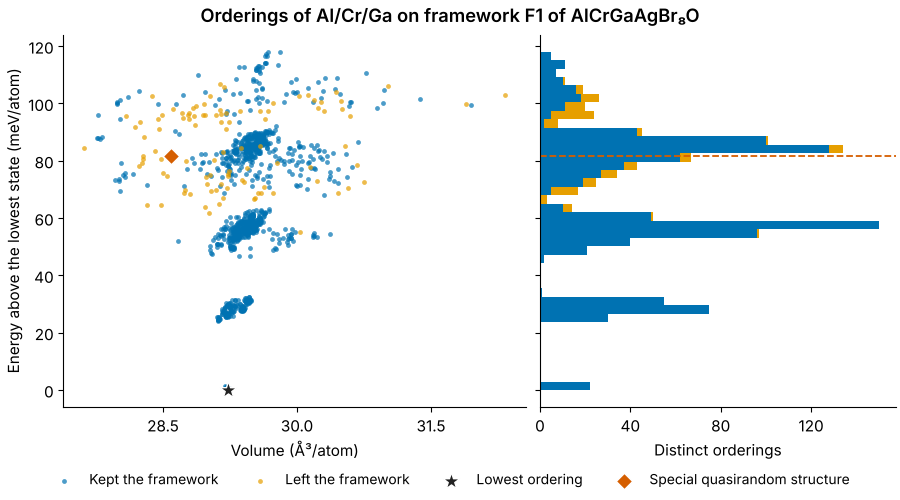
A sample of 1,157 orderings of Al/Cr/Ga in the 52-atom cell of framework F1, weighted towards low energies, lies from 0.0 to +118.1 meV/atom once relaxed. The special quasirandom structure lies at +81.6. In 100 the atoms left the framework.
